# The search for the structures of Rb3SrCaCdCl9

The nominal charges in Rb3SrCaCdCl9 are Rb +1, Sr +2, Ca +2, Cd +2 and Cl -1. A search relaxed 29659 starts, in cells of up to 60 atoms, and found 2577 distinct states, numbered from the lowest. These energies come from a learned interatomic potential, not from DFT, and are for static structures at zero pressure. They are in meV per atom above the lowest state. A structure is given by its space group, its conventional cell in Å and degrees, and one atom of each site, with its Wyckoff position and fractional coordinates. Wave vectors and meshes refer to the primitive cell that was calculated, which isn't always the one printed. An atom's neighbours are those within 1.2 times the distance of its nearest, with each distance scaled by the two atoms' covalent radii, and any within the sum of those radii.

## The course of the search

Of the states, 1094 lie within 5 meV/atom of the lowest, 1238 within 10, 1601 within 25, 2136 within 50 and 2577 within 100. After the first search, 3 more lineages each began from starts of their own, and then all were merged. Before the merger the first search ended at 0.0 meV/atom, and the others at 0.0, +0.1 and 0.0. No start reached the lowest state directly: it came from changing or reordering another. Within 50 meV/atom of it, starts reached 2094 states, 1515 of them only once and 208 twice. By the Chao1 estimate about 5487 more in that range were missed.

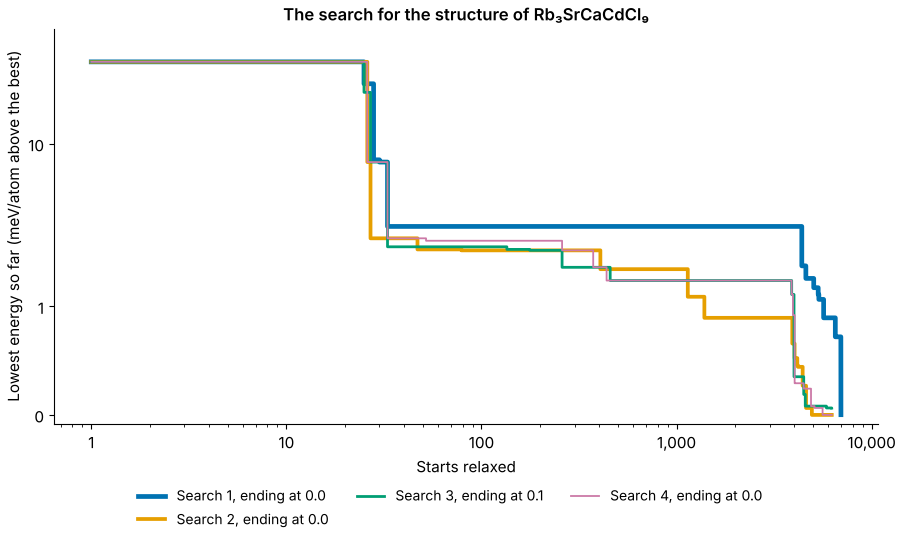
The lowest energy against the number of starts in 4 independent searches, which ended at 0.0, 0.0, 0.1 and 0.0 meV/atom above the lowest state. The first search's last step came from reordering its atoms. They were then merged, and 3,960 more starts, not shown, found nothing lower. The energy axis is linear up to 1 meV/atom and logarithmic above.

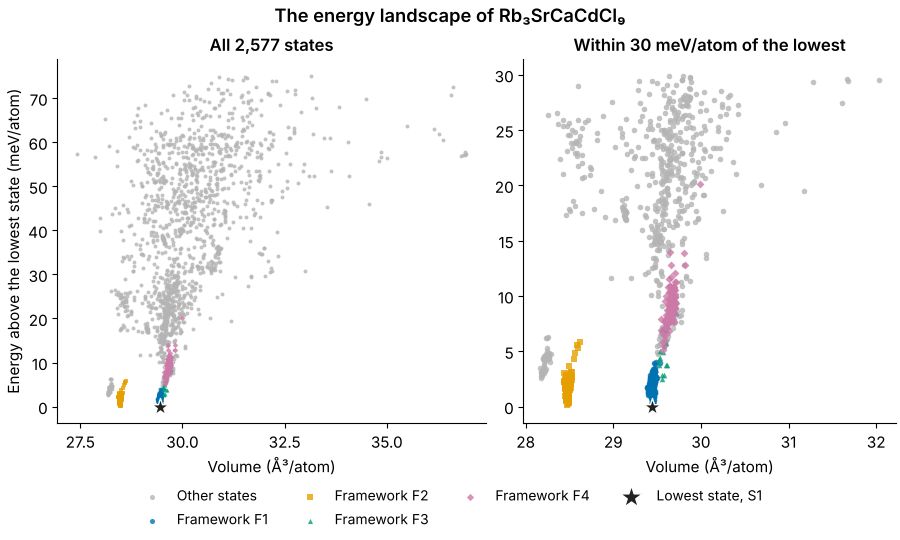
The energy and volume of the 2,577 states that the search relaxed fully, of which 1,719 lie within 30 meV/atom of the lowest. The lowest, S1, has space group P1 and 29.45 Å³/atom. Only the lower starts were followed to the end, so high states are under-counted. A framework's colour marks any state that loosely matches its geometry, in a cell of any size.

## The low-lying structures

S1, with 60 atoms in the cell that was calculated:
P1; a 10.560, b 12.881, c 14.918, α 72.6, β 88.4, γ 66.5
Rb 0.449 0.136 0.610
Rb 0.629 0.816 0.932
Rb 0.702 0.512 0.736
Rb 0.889 0.191 0.057
Rb 0.118 0.805 0.940
Rb 0.292 0.489 0.263
Rb 0.364 0.176 0.069
Rb 0.541 0.864 0.385
Rb 0.784 0.476 0.276
Rb 0.964 0.152 0.597
Rb 0.040 0.851 0.399
Rb 0.211 0.523 0.728
Sr 0.664 0.167 0.830
Sr 0.665 0.166 0.337
Sr 0.000 0.498 0.502
Sr 0.332 0.833 0.663
Ca 0.833 0.831 0.165
Ca 0.999 0.498 0.998
Ca 0.331 0.834 0.166
Ca 0.499 0.499 0.002
Cd 0.833 0.829 0.669
Cd 0.496 0.504 0.497
Cd 0.166 0.164 0.836
Cd 0.164 0.169 0.328
Cl 0.385 0.630 0.823
Cl 0.593 0.828 0.714
Cl 0.433 0.104 0.852
Cl 0.881 0.643 0.104
Cl 0.515 0.371 0.674
Cl 0.896 0.636 0.624
Cl 0.815 0.964 0.984
Cl 0.464 0.682 0.554
Cl 0.898 0.227 0.815
Cl 0.748 0.503 0.955
Cl 0.429 0.699 0.050
Cl 0.948 0.695 0.843
Cl 0.048 0.305 0.156
Cl 0.248 0.495 0.044
Cl 0.111 0.775 0.184
Cl 0.532 0.321 0.443
Cl 0.189 0.025 0.010
Cl 0.569 0.296 0.959
Cl 0.473 0.641 0.320
Cl 0.119 0.346 0.897
Cl 0.555 0.890 0.147
Cl 0.404 0.172 0.285
Cl 0.103 0.358 0.380
Cl 0.612 0.371 0.180
Cl 0.718 0.958 0.494
Cl 0.930 0.160 0.378
Cl 0.766 0.436 0.515
Cl 0.206 0.986 0.773
Cl 0.850 0.698 0.345
Cl 0.227 0.979 0.274
Cl 0.149 0.298 0.662
Cl 0.790 0.019 0.224
Cl 0.228 0.565 0.482
Cl 0.071 0.834 0.621
Cl 0.769 0.025 0.710
Cl 0.280 0.035 0.501
Rb has 8 Cl at 3.21–3.76 Å; Sr has 6 Cl at 2.82–2.85 Å; Ca has 6 Cl at 2.69–2.75 Å; Cd has 6 Cl at 2.59–2.66 Å.
Volume 29.45 Å³/atom. Energy 0.0 meV/atom.
By those neighbours, the Rb polyhedra share corners and edges with one another and form a three-dimensional network; no two Sr share an anion; the Ca polyhedra share corners with one another and form chains; no two Cd share an anion. All the bonds between cations and anions together form a three-dimensional network.

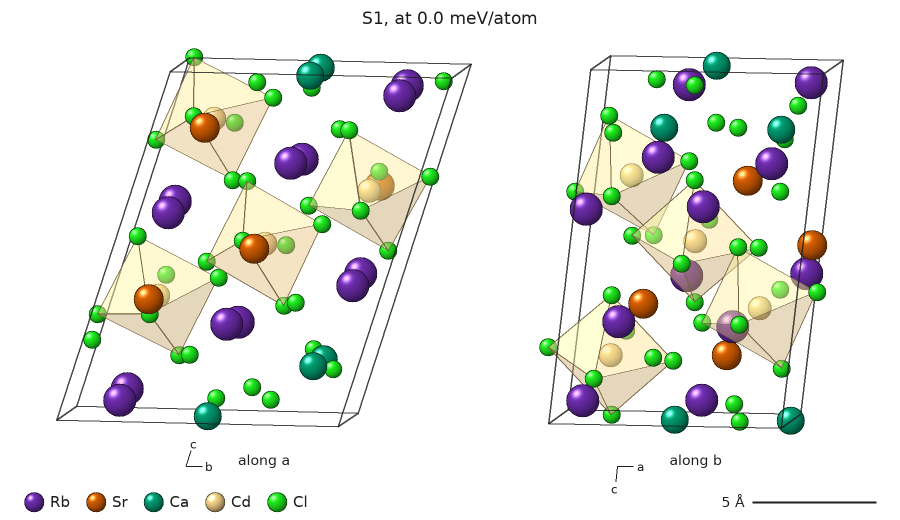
S1, at 0.0 meV/atom, seen along a (left) and along b (right), with its conventional cell outlined. Polyhedra are drawn round Cd, and the bonds of Rb, Sr and Ca are left out.

S2, with 60 atoms in the cell that was calculated:
P1; a 10.563, b 12.880, c 14.911, α 72.6, β 88.4, γ 66.5
Rb 0.292 0.975 0.271
Rb 0.465 0.643 0.603
Rb 0.530 0.352 0.403
Rb 0.712 0.018 0.730
Rb 0.953 0.631 0.621
Rb 0.131 0.325 0.932
Rb 0.214 0.005 0.741
Rb 0.386 0.692 0.059
Rb 0.607 0.315 0.936
Rb 0.791 0.988 0.257
Rb 0.867 0.683 0.063
Rb 0.048 0.368 0.385
Sr 0.500 0.000 0.499
Sr 0.837 0.333 0.663
Sr 0.832 0.334 0.166
Sr 0.164 0.667 0.336
Ca 0.168 0.663 0.836
Ca 0.498 0.000 0.000
Ca 0.002 0.996 0.502
Ca 0.999 0.999 0.998
Cd 0.665 0.668 0.834
Cd 0.665 0.670 0.331
Cd 0.332 0.334 0.164
Cd 0.334 0.329 0.672
Cl 0.220 0.463 0.499
Cl 0.426 0.665 0.379
Cl 0.280 0.925 0.515
Cl 0.721 0.485 0.775
Cl 0.350 0.199 0.338
Cl 0.725 0.477 0.286
Cl 0.647 0.801 0.662
Cl 0.289 0.514 0.226
Cl 0.723 0.071 0.489
Cl 0.570 0.340 0.624
Cl 0.271 0.519 0.727
Cl 0.781 0.539 0.504
Cl 0.889 0.126 0.818
Cl 0.097 0.327 0.717
Cl 0.937 0.614 0.854
Cl 0.381 0.152 0.102
Cl 0.027 0.857 0.685
Cl 0.395 0.140 0.621
Cl 0.309 0.473 0.990
Cl 0.982 0.182 0.557
Cl 0.396 0.716 0.815
Cl 0.249 0.005 0.958
Cl 0.924 0.205 0.037
Cl 0.452 0.192 0.844
Cl 0.549 0.806 0.157
Cl 0.750 0.992 0.040
Cl 0.599 0.275 0.182
Cl 0.017 0.813 0.444
Cl 0.685 0.536 0.007
Cl 0.075 0.797 0.952
Cl 0.982 0.129 0.319
Cl 0.608 0.850 0.895
Cl 0.065 0.395 0.146
Cl 0.904 0.670 0.282
Cl 0.606 0.861 0.377
Cl 0.110 0.872 0.178
Rb has 7 or 8 Cl at 3.21–3.81 Å (uncounted ones from 3.88); Sr has 6 Cl at 2.81–2.86 Å; Ca has 6 Cl at 2.68–2.74 Å; Cd has 6 Cl at 2.58–2.68 Å.
Volume 29.44 Å³/atom. Energy +0.1 meV/atom.
By those neighbours, the Rb polyhedra share corners and edges with one another and form a three-dimensional network; no two Sr share an anion; the Ca polyhedra share corners with one another and form chains; no two Cd share an anion. All the bonds between cations and anions together form a three-dimensional network.

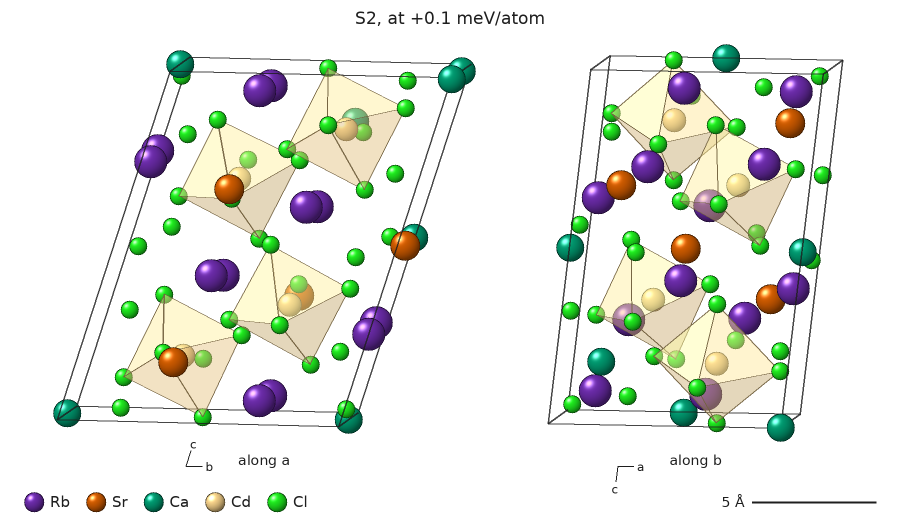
S2, at +0.1 meV/atom, seen along a (left) and along b (right), with its conventional cell outlined. Polyhedra are drawn round Cd, and the bonds of Rb, Sr and Ca are left out.

S3, with 60 atoms in the cell that was calculated:
P1; a 10.564, b 12.877, c 14.916, α 72.6, β 88.4, γ 66.5
Rb 0.044 0.365 0.890
Rb 0.460 0.648 0.104
Rb 0.863 0.688 0.564
Rb 0.289 0.972 0.776
Rb 0.717 0.017 0.228
Rb 0.128 0.328 0.426
Rb 0.538 0.346 0.907
Rb 0.951 0.637 0.115
Rb 0.384 0.698 0.552
Rb 0.800 0.982 0.763
Rb 0.209 0.008 0.236
Rb 0.614 0.312 0.436
Sr 0.169 0.665 0.836
Sr 0.501 0.999 0.001
Sr 0.834 0.334 0.163
Sr 0.833 0.334 0.667
Ca 0.166 0.667 0.332
Ca 0.496 0.001 0.500
Ca 0.999 0.000 0.498
Ca 0.333 0.335 0.664
Cd 0.665 0.670 0.830
Cd 0.002 0.996 0.001
Cd 0.334 0.330 0.171
Cd 0.665 0.668 0.335
Cl 0.782 0.539 0.004
Cl 0.907 0.670 0.784
Cl 0.271 0.934 0.018
Cl 0.685 0.535 0.507
Cl 0.550 0.805 0.656
Cl 0.428 0.667 0.882
Cl 0.056 0.404 0.649
Cl 0.647 0.800 0.162
Cl 0.035 0.816 0.946
Cl 0.724 0.477 0.787
Cl 0.606 0.861 0.878
Cl 0.306 0.518 0.726
Cl 0.449 0.195 0.344
Cl 0.568 0.342 0.124
Cl 0.936 0.617 0.352
Cl 0.349 0.200 0.845
Cl 0.221 0.462 0.997
Cl 0.096 0.325 0.213
Cl 0.733 0.060 0.986
Cl 0.310 0.475 0.483
Cl 0.719 0.486 0.275
Cl 0.401 0.139 0.122
Cl 0.266 0.522 0.223
Cl 0.965 0.178 0.057
Cl 0.112 0.870 0.677
Cl 0.249 0.003 0.453
Cl 0.610 0.264 0.681
Cl 0.026 0.860 0.179
Cl 0.884 0.130 0.319
Cl 0.748 0.995 0.542
Cl 0.394 0.720 0.313
Cl 0.983 0.130 0.825
Cl 0.369 0.149 0.601
Cl 0.070 0.800 0.448
Cl 0.931 0.204 0.539
Cl 0.609 0.852 0.394
Rb has 8 Cl at 3.21–3.80 Å; Sr has 6 Cl at 2.82–2.86 Å; Ca has 6 Cl at 2.69–2.75 Å; Cd has 6 Cl at 2.58–2.67 Å.
Volume 29.44 Å³/atom. Energy +0.1 meV/atom.
By those neighbours, the Rb polyhedra share corners and edges with one another and form a three-dimensional network; no two Sr share an anion; the Ca polyhedra share corners with one another and form sheets; no two Cd share an anion. All the bonds between cations and anions together form a three-dimensional network.

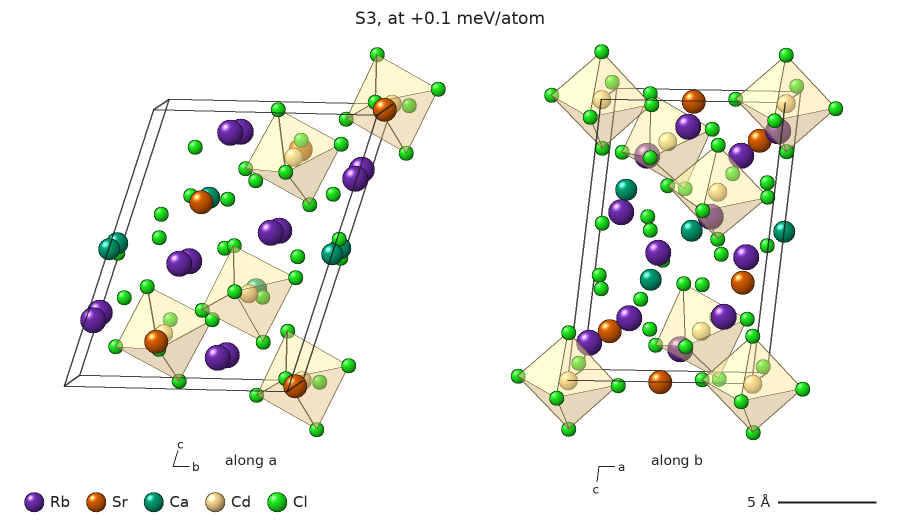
S3, at +0.1 meV/atom, seen along a (left) and along b (right), with its conventional cell outlined. Polyhedra are drawn round Cd, and the bonds of Rb, Sr and Ca are left out.

S4, with 60 atoms in the cell that was calculated:
P1; a 10.564, b 12.873, c 14.919, α 72.7, β 88.5, γ 66.5
Rb 0.548 0.353 0.398
Rb 0.789 0.968 0.287
Rb 0.361 0.683 0.073
Rb 0.629 0.326 0.916
Rb 0.885 0.696 0.056
Rb 0.121 0.314 0.932
Rb 0.704 0.021 0.725
Rb 0.961 0.657 0.600
Rb 0.215 0.030 0.721
Rb 0.442 0.642 0.606
Rb 0.048 0.339 0.412
Rb 0.298 0.977 0.274
Sr 0.334 0.334 0.166
Sr 0.997 0.002 0.000
Sr 0.666 0.668 0.832
Sr 0.672 0.665 0.334
Ca 0.836 0.329 0.169
Ca 0.499 0.003 0.998
Ca 0.331 0.335 0.665
Ca 0.001 0.998 0.503
Cd 0.166 0.670 0.831
Cd 0.834 0.333 0.664
Cd 0.499 0.001 0.501
Cd 0.167 0.665 0.338
Cl 0.228 0.475 0.287
Cl 0.438 0.207 0.037
Cl 0.846 0.150 0.106
Cl 0.814 0.513 0.229
Cl 0.381 0.141 0.818
Cl 0.615 0.873 0.178
Cl 0.480 0.133 0.328
Cl 0.405 0.673 0.293
Cl 0.557 0.404 0.160
Cl 0.114 0.259 0.180
Cl 0.930 0.662 0.385
Cl 0.184 0.535 0.005
Cl 0.563 0.798 0.960
Cl 0.761 0.527 0.710
Cl 0.219 0.487 0.767
Cl 0.130 0.849 0.891
Cl 0.725 0.459 0.492
Cl 0.943 0.205 0.837
Cl 0.817 0.463 0.986
Cl 0.747 0.996 0.945
Cl 0.899 0.728 0.812
Cl 0.433 0.609 0.847
Cl 0.251 0.005 0.050
Cl 0.520 0.872 0.675
Cl 0.906 0.141 0.613
Cl 0.105 0.853 0.394
Cl 0.553 0.815 0.448
Cl 0.437 0.187 0.559
Cl 0.052 0.799 0.165
Cl 0.284 0.526 0.510
Cl 0.141 0.808 0.656
Cl 0.076 0.343 0.627
Cl 0.229 0.050 0.482
Cl 0.771 0.949 0.521
Cl 0.590 0.324 0.702
Cl 0.861 0.189 0.350
Rb has 7 or 8 Cl at 3.20–3.86 Å; Sr has 6 Cl at 2.81–2.87 Å; Ca has 6 Cl at 2.68–2.74 Å; Cd has 6 Cl at 2.59–2.68 Å.
Volume 29.44 Å³/atom. Energy +0.2 meV/atom.
By those neighbours, the Rb polyhedra share corners and edges with one another and form a three-dimensional network; no two Sr share an anion; the Ca polyhedra share corners with one another and form isolated groups; no two Cd share an anion. All the bonds between cations and anions together form a three-dimensional network.

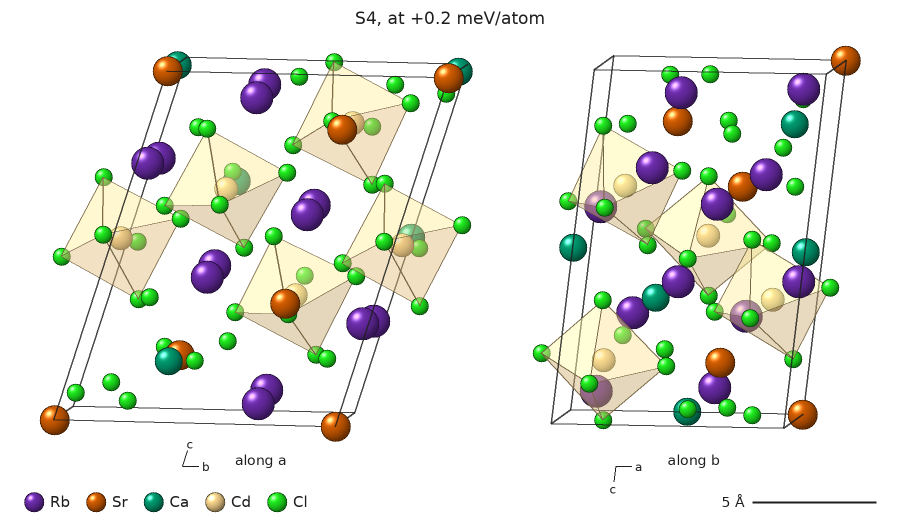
S4, at +0.2 meV/atom, seen along a (left) and along b (right), with its conventional cell outlined. Polyhedra are drawn round Cd, and the bonds of Rb, Sr and Ca are left out.

S5, with 60 atoms in the cell that was calculated:
P-1; a 7.095, b 13.102, c 18.874, α 92.5, β 97.3, γ 100.3
Rb 2i 0.966 0.293 0.958
Rb 2i 0.371 0.375 0.381
Rb 2i 0.793 0.457 0.789
Rb 2i 0.701 0.041 0.705
Rb 2i 0.473 0.794 0.459
Rb 2i 0.868 0.874 0.875
Sr 2i 0.244 0.749 0.745
Sr 2i 0.243 0.249 0.745
Ca 2i 0.418 0.584 0.918
Ca 2i 0.420 0.084 0.917
Cd 2i 0.073 0.415 0.578
Cd 2i 0.921 0.085 0.423
Cl 2i 0.455 0.932 0.822
Cl 2i 0.387 0.239 0.010
Cl 2i 0.248 0.552 0.497
Cl 2i 0.278 0.512 0.039
Cl 2i 0.043 0.562 0.670
Cl 2i 0.410 0.393 0.650
Cl 2i 0.434 0.347 0.205
Cl 2i 0.894 0.325 0.126
Cl 2i 0.892 0.284 0.664
Cl 2i 0.785 0.590 0.155
Cl 2i 0.599 0.220 0.828
Cl 2i 0.073 0.107 0.841
Cl 2i 0.899 0.741 0.508
Cl 2i 0.757 0.055 0.996
Cl 2i 0.786 0.010 0.537
Cl 2i 0.926 0.847 0.693
Cl 2i 0.384 0.829 0.619
Cl 2i 0.271 0.081 0.650
Rb has 8 Cl at 3.19–3.52 Å; Sr has 6 Cl at 2.82–2.89 Å; Ca has 6 Cl at 2.68–2.77 Å; Cd has 6 Cl at 2.59–2.68 Å.
Volume 28.47 Å³/atom. Energy +0.2 meV/atom.
By those neighbours, the Rb polyhedra share edges and faces with one another and form sheets; no two Sr share an anion; the Ca polyhedra share corners and edges with one another and form chains; the Cd polyhedra share corners and edges with one another and form chains. All the bonds between cations and anions together form a three-dimensional network.

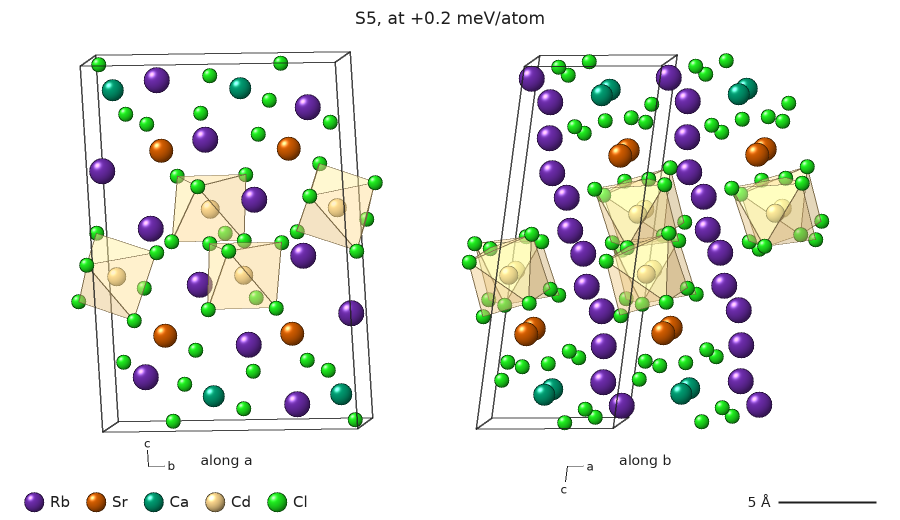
S5, at +0.2 meV/atom, seen along a (left) and along b (right), with its conventional cell outlined. Polyhedra are drawn round Cd, and the bonds of Rb, Sr and Ca are left out.

S6, with 60 atoms in the cell that was calculated:
P1; a 10.567, b 12.869, c 14.919, α 72.6, β 88.4, γ 66.5
Rb 0.044 0.358 0.898
Rb 0.464 0.647 0.105
Rb 0.865 0.687 0.565
Rb 0.288 0.967 0.782
Rb 0.722 0.023 0.225
Rb 0.124 0.329 0.418
Rb 0.541 0.344 0.913
Rb 0.949 0.635 0.112
Rb 0.383 0.696 0.549
Rb 0.803 0.980 0.768
Rb 0.206 0.010 0.229
Rb 0.618 0.318 0.433
Sr 0.171 0.664 0.835
Sr 0.501 0.998 0.001
Sr 0.496 0.001 0.501
Sr 0.834 0.333 0.668
Ca 0.834 0.333 0.164
Ca 0.167 0.667 0.330
Ca 0.999 0.002 0.496
Ca 0.332 0.336 0.664
Cd 0.668 0.663 0.835
Cd 0.001 0.997 0.003
Cd 0.334 0.332 0.169
Cd 0.669 0.665 0.332
Cl 0.783 0.527 0.010
Cl 0.908 0.666 0.789
Cl 0.268 0.937 0.021
Cl 0.687 0.533 0.505
Cl 0.552 0.794 0.662
Cl 0.429 0.663 0.886
Cl 0.054 0.408 0.656
Cl 0.647 0.797 0.160
Cl 0.042 0.815 0.946
Cl 0.726 0.471 0.791
Cl 0.608 0.855 0.882
Cl 0.315 0.516 0.727
Cl 0.444 0.206 0.341
Cl 0.576 0.343 0.129
Cl 0.938 0.615 0.350
Cl 0.351 0.201 0.846
Cl 0.226 0.460 0.996
Cl 0.091 0.324 0.204
Cl 0.734 0.057 0.983
Cl 0.308 0.475 0.482
Cl 0.730 0.482 0.270
Cl 0.406 0.139 0.123
Cl 0.261 0.525 0.218
Cl 0.947 0.181 0.062
Cl 0.116 0.868 0.675
Cl 0.245 0.000 0.445
Cl 0.611 0.262 0.676
Cl 0.026 0.860 0.178
Cl 0.880 0.142 0.318
Cl 0.755 0.997 0.548
Cl 0.397 0.717 0.312
Cl 0.984 0.131 0.828
Cl 0.348 0.153 0.605
Cl 0.066 0.803 0.444
Cl 0.937 0.203 0.540
Cl 0.619 0.848 0.389
Rb has 7 or 8 Cl at 3.20–3.81 Å; Sr has 6 Cl at 2.81–2.87 Å; Ca has 6 Cl at 2.68–2.75 Å; Cd has 6 Cl at 2.58–2.68 Å.
Volume 29.44 Å³/atom. Energy +0.2 meV/atom.
By those neighbours, the Rb polyhedra share corners and edges with one another and form a three-dimensional network; no two Sr share an anion; the Ca polyhedra share corners with one another and form isolated groups; no two Cd share an anion. All the bonds between cations and anions together form a three-dimensional network.

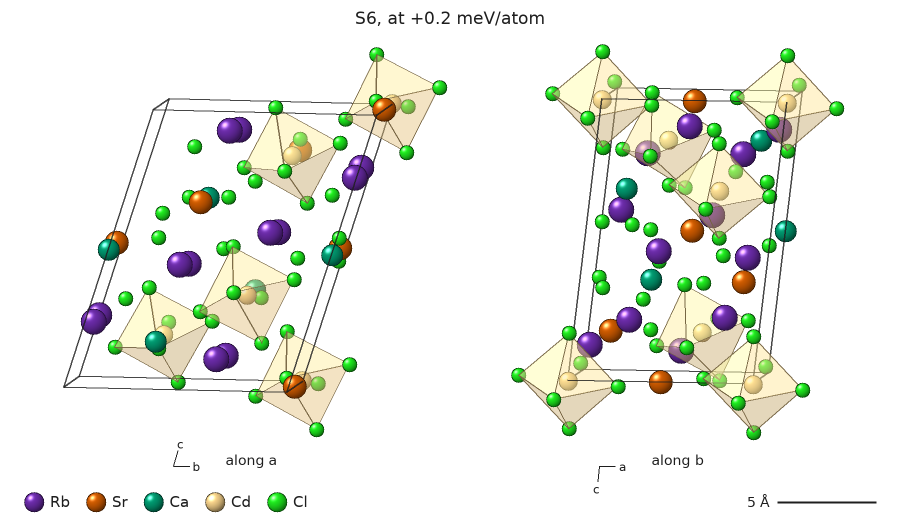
S6, at +0.2 meV/atom, seen along a (left) and along b (right), with its conventional cell outlined. Polyhedra are drawn round Cd, and the bonds of Rb, Sr and Ca are left out.

S7, with 60 atoms in the cell that was calculated:
P1; a 7.105, b 13.125, c 18.832, α 92.5, β 97.4, γ 100.3
Rb 0.130 0.626 0.126
Rb 0.537 0.706 0.550
Rb 0.799 0.959 0.793
Rb 0.199 0.045 0.211
Rb 0.957 0.788 0.957
Rb 0.861 0.383 0.876
Rb 0.635 0.137 0.630
Rb 0.033 0.215 0.043
Rb 0.301 0.464 0.295
Rb 0.694 0.541 0.714
Rb 0.464 0.301 0.464
Rb 0.371 0.876 0.380
Sr 0.582 0.915 0.085
Sr 0.405 0.088 0.913
Sr 0.092 0.918 0.593
Sr 0.915 0.091 0.421
Ca 0.578 0.424 0.083
Ca 0.754 0.748 0.256
Ca 0.746 0.259 0.251
Ca 0.921 0.583 0.423
Cd 0.248 0.743 0.755
Cd 0.406 0.582 0.916
Cd 0.083 0.424 0.591
Cd 0.240 0.263 0.752
Cl 0.616 0.269 0.992
Cl 0.552 0.576 0.180
Cl 0.436 0.877 0.674
Cl 0.443 0.841 0.213
Cl 0.902 0.818 0.134
Cl 0.915 0.771 0.684
Cl 0.784 0.103 0.159
Cl 0.215 0.897 0.841
Cl 0.574 0.715 0.831
Cl 0.614 0.678 0.379
Cl 0.058 0.654 0.300
Cl 0.080 0.613 0.841
Cl 0.951 0.926 0.325
Cl 0.376 0.731 0.006
Cl 0.740 0.560 0.991
Cl 0.256 0.011 0.040
Cl 0.733 0.993 0.960
Cl 0.238 0.451 0.004
Cl 0.122 0.759 0.492
Cl 0.056 0.089 0.685
Cl 0.919 0.396 0.162
Cl 0.947 0.353 0.707
Cl 0.376 0.331 0.635
Cl 0.406 0.285 0.172
Cl 0.271 0.595 0.662
Cl 0.719 0.410 0.348
Cl 0.091 0.233 0.327
Cl 0.089 0.189 0.867
Cl 0.544 0.174 0.789
Cl 0.564 0.121 0.338
Cl 0.429 0.429 0.827
Cl 0.892 0.256 0.520
Cl 0.274 0.062 0.500
Cl 0.784 0.513 0.546
Cl 0.225 0.490 0.473
Cl 0.732 0.947 0.514
Rb has 8 Cl at 3.18–3.63 Å; Sr has 6 Cl at 2.82–2.89 Å; Ca has 6 Cl at 2.68–2.77 Å; Cd has 6 Cl at 2.59–2.68 Å.
Volume 28.49 Å³/atom. Energy +0.2 meV/atom.
By those neighbours, the Rb polyhedra share edges and faces with one another and form sheets; the Sr polyhedra share edges with one another and form isolated groups; the Ca polyhedra share corners and edges with one another and form isolated groups; the Cd polyhedra share corners and edges with one another and form isolated groups. All the bonds between cations and anions together form a three-dimensional network.

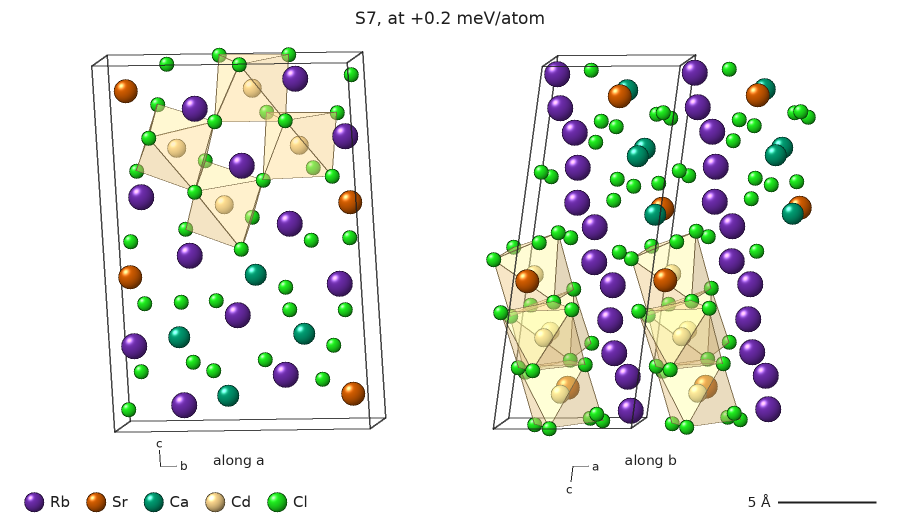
S7, at +0.2 meV/atom, seen along a (left) and along b (right), with its conventional cell outlined. Polyhedra are drawn round Cd, and the bonds of Rb, Sr and Ca are left out.

S8, with 60 atoms in the cell that was calculated:
P1; a 10.556, b 12.875, c 14.925, α 72.6, β 88.4, γ 66.6
Rb 0.046 0.357 0.900
Rb 0.463 0.648 0.102
Rb 0.871 0.690 0.567
Rb 0.286 0.967 0.779
Rb 0.724 0.028 0.225
Rb 0.125 0.324 0.421
Rb 0.543 0.344 0.913
Rb 0.955 0.636 0.108
Rb 0.377 0.701 0.550
Rb 0.806 0.980 0.765
Rb 0.203 0.014 0.233
Rb 0.623 0.310 0.438
Sr 0.172 0.665 0.833
Sr 0.502 0.000 0.999
Sr 0.498 0.002 0.502
Sr 0.836 0.332 0.670
Ca 0.835 0.332 0.166
Ca 0.167 0.668 0.331
Ca 0.669 0.666 0.333
Ca 0.333 0.338 0.664
Cd 0.669 0.663 0.836
Cd 0.003 0.997 0.003
Cd 0.335 0.333 0.169
Cd 0.001 0.003 0.496
Cl 0.783 0.528 0.011
Cl 0.910 0.666 0.791
Cl 0.269 0.939 0.023
Cl 0.684 0.532 0.512
Cl 0.556 0.794 0.661
Cl 0.430 0.665 0.884
Cl 0.055 0.408 0.654
Cl 0.653 0.798 0.153
Cl 0.047 0.817 0.942
Cl 0.730 0.469 0.793
Cl 0.607 0.858 0.878
Cl 0.318 0.517 0.727
Cl 0.443 0.207 0.342
Cl 0.579 0.340 0.129
Cl 0.946 0.610 0.353
Cl 0.350 0.204 0.846
Cl 0.227 0.462 0.996
Cl 0.090 0.326 0.205
Cl 0.736 0.059 0.981
Cl 0.312 0.477 0.483
Cl 0.725 0.477 0.271
Cl 0.406 0.140 0.123
Cl 0.264 0.526 0.219
Cl 0.947 0.181 0.065
Cl 0.115 0.867 0.669
Cl 0.240 0.003 0.450
Cl 0.613 0.260 0.679
Cl 0.024 0.859 0.177
Cl 0.886 0.140 0.323
Cl 0.763 0.998 0.543
Cl 0.391 0.724 0.311
Cl 0.988 0.132 0.830
Cl 0.353 0.153 0.607
Cl 0.062 0.813 0.441
Cl 0.942 0.192 0.546
Cl 0.623 0.855 0.390
Rb has 7 or 8 Cl at 3.21–3.78 Å; Sr has 6 Cl at 2.80–2.86 Å; Ca has 6 Cl at 2.68–2.74 Å; Cd has 6 Cl at 2.58–2.67 Å.
Volume 29.44 Å³/atom. Energy +0.2 meV/atom.
By those neighbours, the Rb polyhedra share corners and edges with one another and form a three-dimensional network; no two Sr share an anion; the Ca polyhedra share corners with one another and form chains; no two Cd share an anion. All the bonds between cations and anions together form a three-dimensional network.

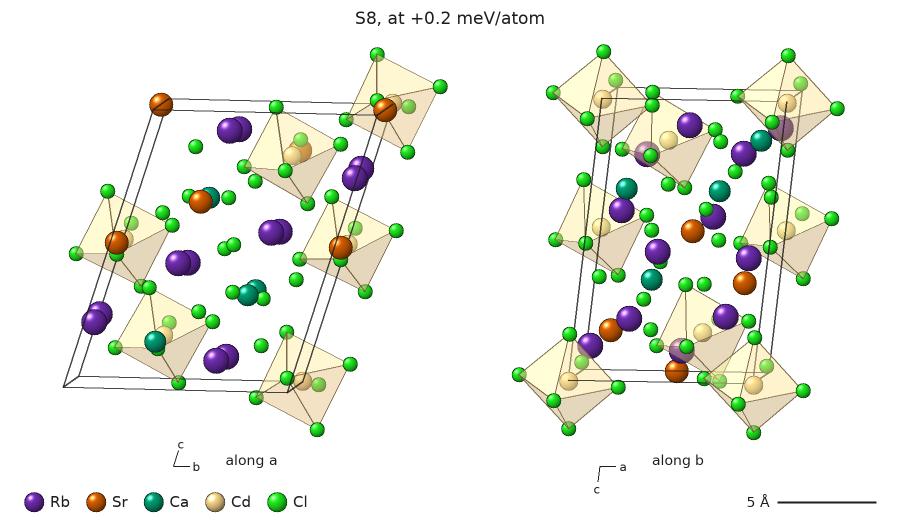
S8, at +0.2 meV/atom, seen along a (left) and along b (right), with its conventional cell outlined. Polyhedra are drawn round Cd, and the bonds of Rb, Sr and Ca are left out.

S9, with 60 atoms in the cell that was calculated:
P1; a 10.571, b 12.894, c 14.900, α 72.6, β 88.4, γ 66.5
Rb 0.444 0.143 0.608
Rb 0.632 0.823 0.924
Rb 0.705 0.518 0.729
Rb 0.885 0.197 0.057
Rb 0.116 0.806 0.935
Rb 0.295 0.478 0.269
Rb 0.358 0.183 0.070
Rb 0.547 0.859 0.391
Rb 0.789 0.471 0.281
Rb 0.956 0.159 0.597
Rb 0.045 0.839 0.406
Rb 0.209 0.524 0.722
Sr 0.664 0.168 0.832
Sr 0.332 0.834 0.164
Sr 0.669 0.164 0.334
Sr 0.329 0.835 0.664
Ca 0.836 0.828 0.167
Ca 0.996 0.500 0.998
Ca 0.498 0.500 0.999
Ca 0.999 0.498 0.501
Cd 0.833 0.829 0.666
Cd 0.499 0.500 0.499
Cd 0.161 0.172 0.832
Cd 0.164 0.170 0.332
Cl 0.385 0.627 0.819
Cl 0.595 0.823 0.710
Cl 0.429 0.110 0.848
Cl 0.867 0.645 0.102
Cl 0.518 0.371 0.674
Cl 0.900 0.640 0.612
Cl 0.817 0.963 0.986
Cl 0.448 0.684 0.552
Cl 0.894 0.232 0.813
Cl 0.750 0.499 0.952
Cl 0.432 0.706 0.035
Cl 0.946 0.693 0.840
Cl 0.049 0.308 0.158
Cl 0.245 0.500 0.044
Cl 0.112 0.761 0.183
Cl 0.548 0.315 0.446
Cl 0.181 0.036 0.005
Cl 0.567 0.294 0.962
Cl 0.480 0.631 0.324
Cl 0.118 0.352 0.894
Cl 0.558 0.900 0.151
Cl 0.403 0.175 0.287
Cl 0.101 0.357 0.390
Cl 0.611 0.374 0.180
Cl 0.718 0.960 0.493
Cl 0.929 0.164 0.380
Cl 0.771 0.446 0.518
Cl 0.204 0.991 0.771
Cl 0.857 0.689 0.348
Cl 0.225 0.979 0.283
Cl 0.139 0.309 0.657
Cl 0.806 0.013 0.227
Cl 0.227 0.551 0.482
Cl 0.068 0.838 0.622
Cl 0.765 0.023 0.713
Cl 0.282 0.036 0.504
Rb has 8 Cl at 3.21–3.80 Å; Sr has 6 Cl at 2.82–2.86 Å; Ca has 6 Cl at 2.69–2.75 Å; Cd has 6 Cl at 2.58–2.68 Å.
Volume 29.45 Å³/atom. Energy +0.2 meV/atom.
By those neighbours, the Rb polyhedra share corners and edges with one another and form a three-dimensional network; no two Sr share an anion; the Ca polyhedra share corners with one another and form chains; no two Cd share an anion. All the bonds between cations and anions together form a three-dimensional network.

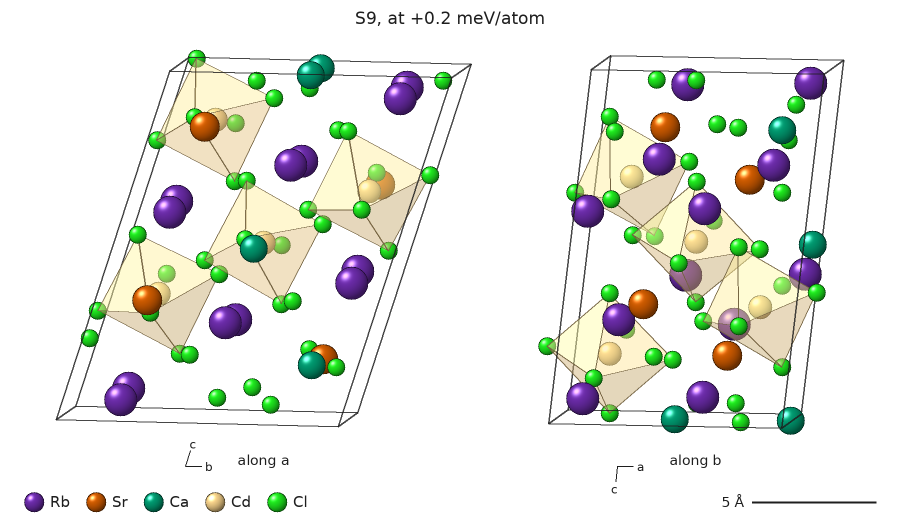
S9, at +0.2 meV/atom, seen along a (left) and along b (right), with its conventional cell outlined. Polyhedra are drawn round Cd, and the bonds of Rb, Sr and Ca are left out.

S10, with 60 atoms in the cell that was calculated:
P1; a 10.557, b 12.883, c 14.933, α 72.5, β 88.4, γ 66.5
Rb 0.053 0.352 0.889
Rb 0.459 0.667 0.087
Rb 0.878 0.669 0.578
Rb 0.279 0.979 0.778
Rb 0.716 0.029 0.219
Rb 0.134 0.311 0.440
Rb 0.547 0.344 0.894
Rb 0.949 0.649 0.102
Rb 0.383 0.689 0.563
Rb 0.787 0.990 0.770
Rb 0.197 0.020 0.234
Rb 0.623 0.300 0.452
Sr 0.166 0.668 0.832
Sr 0.829 0.335 0.168
Sr 0.167 0.667 0.334
Sr 0.506 0.997 0.502
Ca 0.499 0.001 0.000
Ca 0.332 0.334 0.165
Ca 0.667 0.666 0.334
Ca 0.836 0.332 0.668
Cd 0.667 0.666 0.834
Cd 0.997 0.004 0.999
Cd 0.001 0.000 0.502
Cd 0.337 0.329 0.668
Cl 0.783 0.536 0.005
Cl 0.898 0.683 0.789
Cl 0.268 0.953 0.014
Cl 0.695 0.524 0.516
Cl 0.551 0.796 0.663
Cl 0.434 0.651 0.877
Cl 0.066 0.380 0.652
Cl 0.641 0.807 0.151
Cl 0.051 0.824 0.939
Cl 0.741 0.474 0.779
Cl 0.593 0.859 0.888
Cl 0.283 0.512 0.724
Cl 0.452 0.202 0.344
Cl 0.578 0.332 0.111
Cl 0.945 0.594 0.344
Cl 0.364 0.194 0.845
Cl 0.208 0.466 0.989
Cl 0.088 0.330 0.219
Cl 0.727 0.054 0.982
Cl 0.314 0.463 0.494
Cl 0.680 0.486 0.272
Cl 0.399 0.133 0.116
Cl 0.270 0.539 0.205
Cl 0.953 0.184 0.057
Cl 0.122 0.870 0.673
Cl 0.239 0.007 0.454
Cl 0.608 0.279 0.686
Cl 0.020 0.870 0.173
Cl 0.884 0.130 0.330
Cl 0.765 0.995 0.553
Cl 0.389 0.739 0.325
Cl 0.970 0.141 0.824
Cl 0.387 0.147 0.614
Cl 0.062 0.805 0.458
Cl 0.937 0.191 0.556
Cl 0.649 0.846 0.396
Rb has 6 to 8 Cl at 3.22–3.78 Å (uncounted ones from 3.87); Sr has 6 Cl at 2.81–2.86 Å; Ca has 6 Cl at 2.69–2.74 Å; Cd has 6 Cl at 2.57–2.67 Å.
Volume 29.44 Å³/atom. Energy +0.3 meV/atom.
By those neighbours, the Rb polyhedra share corners and edges with one another and form a three-dimensional network; no two Sr share an anion; the Ca polyhedra share corners with one another and form isolated groups; no two Cd share an anion. All the bonds between cations and anions together form a three-dimensional network.

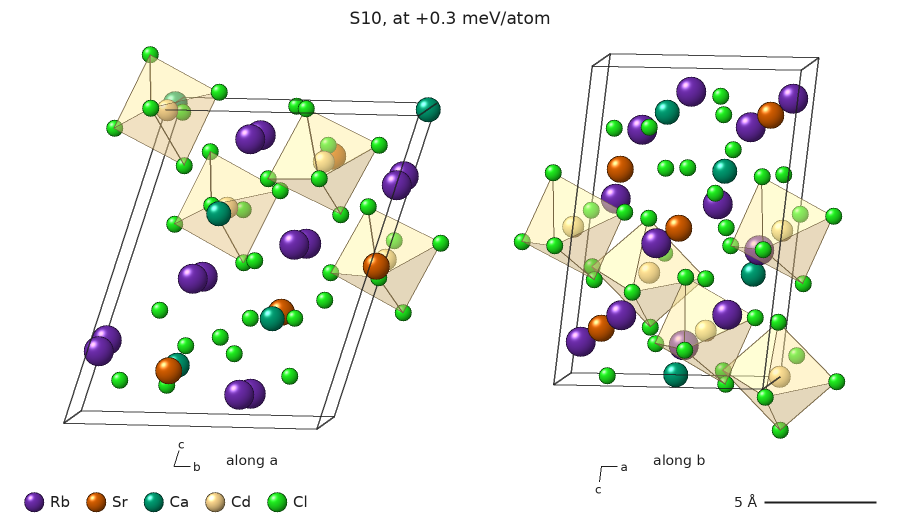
S10, at +0.3 meV/atom, seen along a (left) and along b (right), with its conventional cell outlined. Polyhedra are drawn round Cd, and the bonds of Rb, Sr and Ca are left out.

S11, with 60 atoms in the cell that was calculated:
P-1; a 10.565, b 12.904, c 14.890, α 72.5, β 88.4, γ 66.5
Rb 2i 0.293 0.975 0.276
Rb 2i 0.462 0.655 0.598
Rb 2i 0.948 0.636 0.615
Rb 2i 0.137 0.321 0.930
Rb 2i 0.211 0.017 0.734
Rb 2i 0.388 0.692 0.064
Sr 2i 0.833 0.335 0.666
Sr 2i 0.168 0.665 0.837
Ca 1f 0.500 0.000 0.500
Ca 1d 0.500 0.000 0.000
Ca 1b 0.000 0.000 0.500
Ca 1a 0.000 0.000 0.000
Cd 2i 0.663 0.673 0.832
Cd 2i 0.665 0.671 0.333
Cl 2i 0.219 0.462 0.495
Cl 2i 0.428 0.664 0.378
Cl 2i 0.279 0.941 0.518
Cl 2i 0.708 0.491 0.772
Cl 2i 0.358 0.190 0.343
Cl 2i 0.727 0.480 0.282
Cl 2i 0.889 0.125 0.819
Cl 2i 0.097 0.325 0.715
Cl 2i 0.932 0.608 0.852
Cl 2i 0.381 0.148 0.104
Cl 2i 0.019 0.869 0.682
Cl 2i 0.397 0.142 0.610
Cl 2i 0.319 0.462 0.994
Cl 2i 0.963 0.190 0.553
Cl 2i 0.397 0.731 0.814
Cl 2i 0.252 0.001 0.957
Cl 2i 0.927 0.208 0.034
Cl 2i 0.449 0.191 0.841
Rb has 8 Cl at 3.21–3.77 Å; Sr has 6 Cl at 2.81–2.85 Å; Ca has 6 Cl at 2.68–2.75 Å; Cd has 6 Cl at 2.60–2.65 Å.
Volume 29.44 Å³/atom. Energy +0.3 meV/atom.
By those neighbours, the Rb polyhedra share corners and edges with one another and form a three-dimensional network; no two Sr share an anion; the Ca polyhedra share corners with one another and form chains; no two Cd share an anion. All the bonds between cations and anions together form a three-dimensional network.

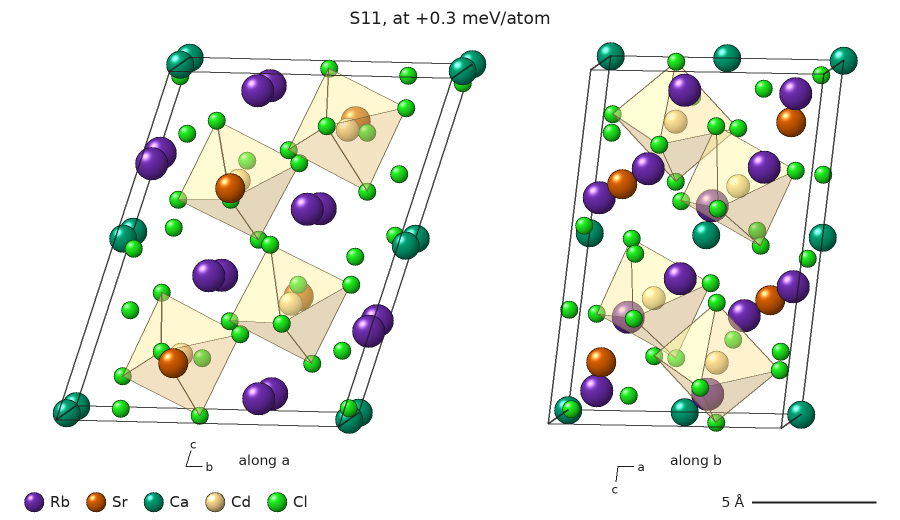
S11, at +0.3 meV/atom, seen along a (left) and along b (right), with its conventional cell outlined. Polyhedra are drawn round Cd, and the bonds of Rb, Sr and Ca are left out.

S12, with 60 atoms in the cell that was calculated:
P1; a 10.566, b 12.880, c 14.913, α 72.5, β 88.4, γ 66.6
Rb 0.544 0.359 0.392
Rb 0.787 0.970 0.280
Rb 0.370 0.684 0.065
Rb 0.625 0.329 0.927
Rb 0.883 0.695 0.051
Rb 0.114 0.321 0.937
Rb 0.703 0.008 0.733
Rb 0.965 0.650 0.602
Rb 0.222 0.021 0.726
Rb 0.447 0.639 0.612
Rb 0.037 0.347 0.404
Rb 0.297 0.987 0.268
Sr 0.333 0.335 0.168
Sr 0.998 0.000 0.004
Sr 0.000 0.001 0.499
Sr 0.667 0.667 0.332
Ca 0.498 0.004 0.995
Ca 0.666 0.668 0.832
Ca 0.334 0.334 0.664
Ca 0.834 0.334 0.669
Cd 0.830 0.338 0.164
Cd 0.168 0.666 0.832
Cd 0.500 0.999 0.503
Cd 0.167 0.664 0.336
Cl 0.227 0.473 0.289
Cl 0.432 0.204 0.042
Cl 0.861 0.157 0.109
Cl 0.799 0.516 0.222
Cl 0.377 0.143 0.818
Cl 0.617 0.871 0.174
Cl 0.481 0.133 0.327
Cl 0.405 0.670 0.287
Cl 0.561 0.401 0.152
Cl 0.100 0.273 0.179
Cl 0.928 0.661 0.384
Cl 0.187 0.534 0.005
Cl 0.566 0.805 0.944
Cl 0.761 0.534 0.718
Cl 0.223 0.484 0.770
Cl 0.119 0.848 0.892
Cl 0.720 0.462 0.490
Cl 0.950 0.205 0.847
Cl 0.805 0.475 0.987
Cl 0.743 0.006 0.946
Cl 0.897 0.718 0.815
Cl 0.438 0.615 0.850
Cl 0.258 0.993 0.051
Cl 0.525 0.861 0.678
Cl 0.905 0.131 0.626
Cl 0.107 0.856 0.382
Cl 0.539 0.818 0.444
Cl 0.454 0.182 0.562
Cl 0.048 0.795 0.163
Cl 0.285 0.529 0.509
Cl 0.145 0.800 0.659
Cl 0.081 0.343 0.622
Cl 0.233 0.061 0.484
Cl 0.768 0.939 0.519
Cl 0.584 0.328 0.711
Cl 0.852 0.204 0.341
Rb has 8 Cl at 3.22–3.76 Å; Sr has 6 Cl at 2.80–2.86 Å; Ca has 6 Cl at 2.68–2.74 Å; Cd has 6 Cl at 2.59–2.67 Å.
Volume 29.44 Å³/atom. Energy +0.3 meV/atom.
By those neighbours, the Rb polyhedra share corners and edges with one another and form a three-dimensional network; no two Sr share an anion; the Ca polyhedra share corners with one another and form sheets; no two Cd share an anion. All the bonds between cations and anions together form a three-dimensional network.

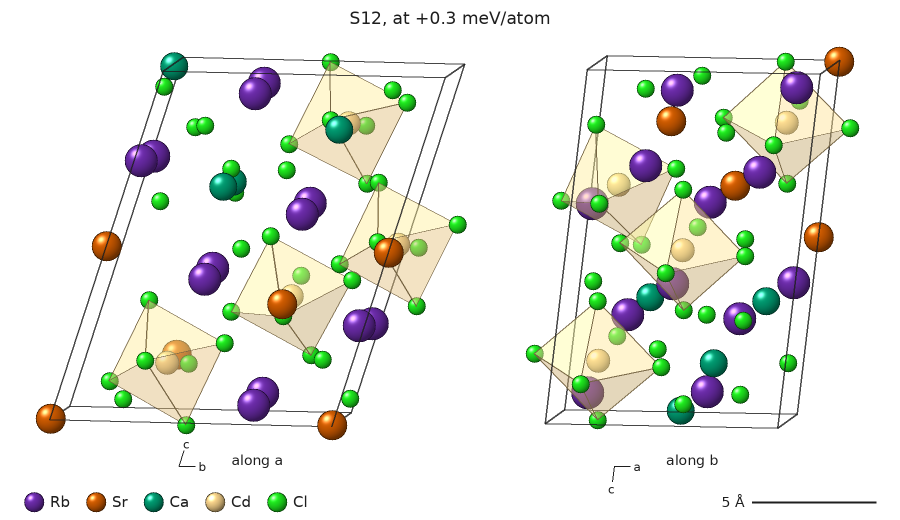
S12, at +0.3 meV/atom, seen along a (left) and along b (right), with its conventional cell outlined. Polyhedra are drawn round Cd, and the bonds of Rb, Sr and Ca are left out.

S13, with 60 atoms in the cell that was calculated:
P1; a 7.108, b 13.125, c 18.829, α 92.6, β 97.4, γ 100.3
Rb 0.128 0.621 0.128
Rb 0.530 0.703 0.543
Rb 0.794 0.965 0.795
Rb 0.204 0.052 0.213
Rb 0.965 0.795 0.962
Rb 0.862 0.376 0.881
Rb 0.626 0.134 0.625
Rb 0.032 0.217 0.048
Rb 0.301 0.457 0.294
Rb 0.699 0.539 0.710
Rb 0.467 0.301 0.459
Rb 0.363 0.877 0.379
Sr 0.580 0.924 0.088
Sr 0.756 0.747 0.257
Sr 0.249 0.748 0.754
Sr 0.074 0.919 0.582
Ca 0.408 0.094 0.919
Ca 0.419 0.579 0.924
Ca 0.242 0.258 0.750
Ca 0.912 0.097 0.416
Cd 0.583 0.415 0.088
Cd 0.079 0.418 0.584
Cd 0.751 0.261 0.253
Cd 0.922 0.577 0.421
Cl 0.607 0.268 0.997
Cl 0.548 0.565 0.176
Cl 0.433 0.892 0.661
Cl 0.429 0.843 0.212
Cl 0.905 0.827 0.131
Cl 0.890 0.778 0.676
Cl 0.783 0.109 0.166
Cl 0.214 0.915 0.849
Cl 0.601 0.718 0.837
Cl 0.618 0.665 0.382
Cl 0.073 0.649 0.306
Cl 0.074 0.606 0.848
Cl 0.951 0.938 0.327
Cl 0.379 0.737 0.014
Cl 0.755 0.550 0.004
Cl 0.260 0.022 0.039
Cl 0.720 0.002 0.961
Cl 0.250 0.442 0.013
Cl 0.106 0.751 0.488
Cl 0.043 0.080 0.681
Cl 0.912 0.391 0.165
Cl 0.939 0.352 0.702
Cl 0.378 0.327 0.627
Cl 0.422 0.284 0.176
Cl 0.272 0.585 0.654
Cl 0.731 0.411 0.345
Cl 0.082 0.232 0.327
Cl 0.104 0.187 0.873
Cl 0.549 0.163 0.796
Cl 0.577 0.127 0.338
Cl 0.446 0.430 0.825
Cl 0.889 0.249 0.514
Cl 0.255 0.066 0.491
Cl 0.786 0.511 0.539
Cl 0.214 0.487 0.466
Cl 0.726 0.956 0.501
Rb has 8 Cl at 3.21–3.58 Å; Sr has 6 Cl at 2.82–2.89 Å; Ca has 6 Cl at 2.68–2.77 Å; Cd has 6 Cl at 2.57–2.68 Å.
Volume 28.49 Å³/atom. Energy +0.3 meV/atom.
By those neighbours, the Rb polyhedra share edges and faces with one another and form sheets; the Sr polyhedra share edges with one another and form isolated groups; the Ca polyhedra share corners and edges with one another and form isolated groups; the Cd polyhedra share corners and edges with one another and form isolated groups. All the bonds between cations and anions together form a three-dimensional network.

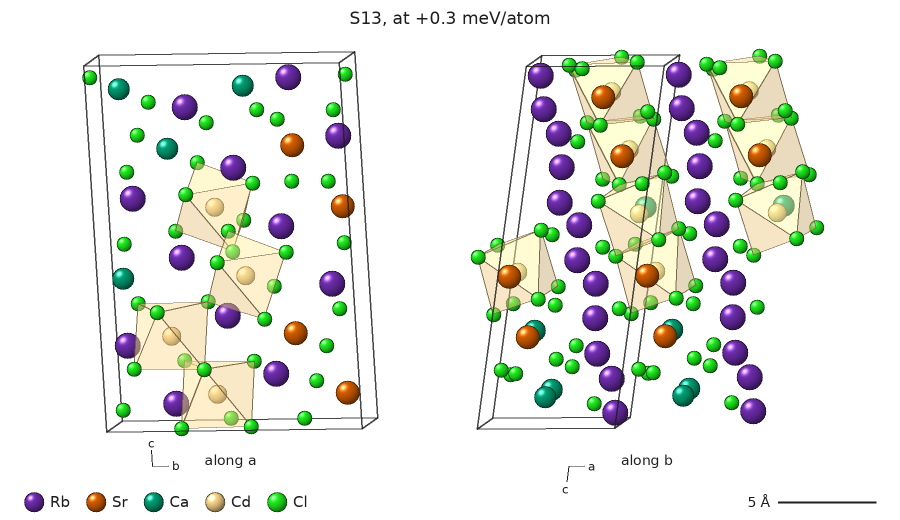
S13, at +0.3 meV/atom, seen along a (left) and along b (right), with its conventional cell outlined. Polyhedra are drawn round Cd, and the bonds of Rb, Sr and Ca are left out.

S14, with 60 atoms in the cell that was calculated:
P1; a 10.555, b 12.889, c 14.932, α 72.5, β 88.4, γ 66.5
Rb 0.444 0.145 0.605
Rb 0.628 0.819 0.928
Rb 0.702 0.517 0.727
Rb 0.886 0.189 0.058
Rb 0.121 0.807 0.942
Rb 0.292 0.485 0.272
Rb 0.365 0.172 0.075
Rb 0.547 0.856 0.389
Rb 0.783 0.472 0.283
Rb 0.957 0.162 0.595
Rb 0.047 0.842 0.401
Rb 0.210 0.528 0.719
Sr 0.664 0.167 0.831
Sr 0.999 0.498 0.997
Sr 0.668 0.165 0.336
Sr 0.328 0.836 0.665
Ca 0.835 0.828 0.168
Ca 0.332 0.834 0.165
Ca 0.499 0.499 0.002
Ca 0.999 0.499 0.502
Cd 0.831 0.833 0.664
Cd 0.496 0.504 0.497
Cd 0.165 0.167 0.833
Cd 0.165 0.167 0.332
Cl 0.378 0.632 0.823
Cl 0.594 0.824 0.711
Cl 0.433 0.103 0.844
Cl 0.864 0.645 0.108
Cl 0.518 0.371 0.673
Cl 0.899 0.639 0.614
Cl 0.814 0.963 0.986
Cl 0.446 0.685 0.553
Cl 0.896 0.230 0.818
Cl 0.743 0.500 0.946
Cl 0.434 0.701 0.049
Cl 0.947 0.704 0.837
Cl 0.048 0.298 0.162
Cl 0.252 0.500 0.053
Cl 0.113 0.773 0.183
Cl 0.549 0.320 0.444
Cl 0.191 0.026 0.010
Cl 0.563 0.294 0.961
Cl 0.470 0.640 0.322
Cl 0.137 0.343 0.892
Cl 0.556 0.889 0.152
Cl 0.401 0.178 0.288
Cl 0.098 0.356 0.390
Cl 0.619 0.369 0.179
Cl 0.714 0.960 0.493
Cl 0.933 0.155 0.382
Cl 0.768 0.450 0.517
Cl 0.199 0.991 0.771
Cl 0.861 0.689 0.349
Cl 0.232 0.976 0.277
Cl 0.138 0.307 0.656
Cl 0.794 0.015 0.227
Cl 0.226 0.553 0.482
Cl 0.068 0.840 0.617
Cl 0.764 0.029 0.707
Cl 0.284 0.034 0.503
Rb has 8 Cl at 3.23–3.82 Å; Sr has 6 Cl at 2.81–2.86 Å; Ca has 6 Cl at 2.67–2.76 Å; Cd has 6 Cl at 2.57–2.67 Å.
Volume 29.45 Å³/atom. Energy +0.3 meV/atom.
By those neighbours, the Rb polyhedra share corners and edges with one another and form a three-dimensional network; no two Sr share an anion; the Ca polyhedra share corners with one another and form chains; no two Cd share an anion. All the bonds between cations and anions together form a three-dimensional network.

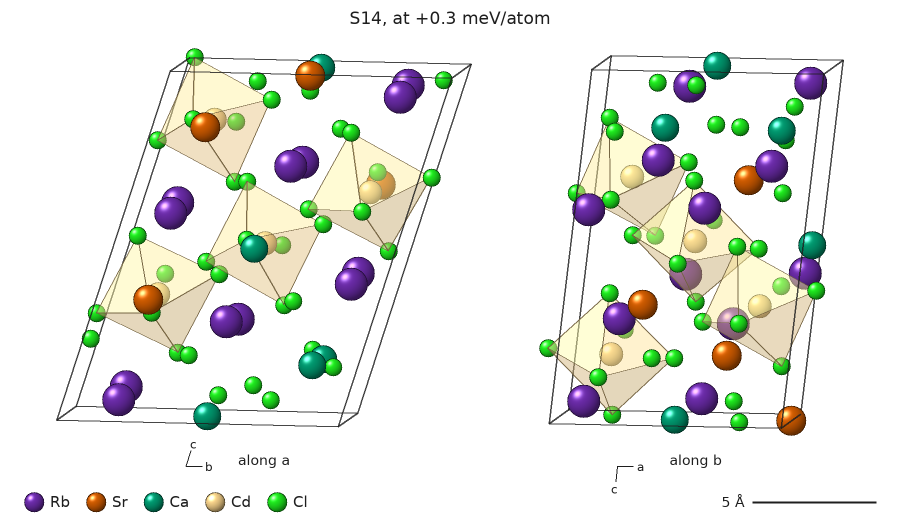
S14, at +0.3 meV/atom, seen along a (left) and along b (right), with its conventional cell outlined. Polyhedra are drawn round Cd, and the bonds of Rb, Sr and Ca are left out.

S1097, with 60 atoms in the cell that was calculated:
P1; a 10.532, b 10.640, c 17.469, α 72.3, β 72.9, γ 90.0
Rb 0.006 0.967 0.000
Rb 0.164 0.147 0.665
Rb 0.983 0.525 0.983
Rb 0.519 0.983 0.983
Rb 0.367 0.339 0.324
Rb 0.501 0.524 0.991
Rb 0.287 0.806 0.343
Rb 0.882 0.356 0.312
Rb 0.641 0.664 0.680
Rb 0.828 0.815 0.351
Rb 0.680 0.135 0.671
Rb 0.132 0.680 0.675
Sr 0.496 0.004 0.500
Sr 0.178 0.168 0.166
Sr 0.673 0.168 0.165
Sr 0.332 0.331 0.829
Ca 0.673 0.667 0.168
Ca 0.832 0.328 0.832
Ca 0.498 0.503 0.501
Ca 0.998 0.495 0.504
Cd 0.831 0.832 0.831
Cd 0.328 0.826 0.835
Cd 0.990 0.002 0.500
Cd 0.173 0.673 0.165
Cl 0.938 0.924 0.669
Cl 0.382 0.861 0.675
Cl 0.274 0.778 0.998
Cl 0.739 0.759 0.995
Cl 0.947 0.246 0.502
Cl 0.829 0.587 0.830
Cl 0.615 0.348 0.780
Cl 0.587 0.831 0.821
Cl 0.072 0.826 0.845
Cl 0.050 0.295 0.884
Cl 0.623 0.437 0.146
Cl 0.829 0.075 0.831
Cl 0.334 0.226 0.998
Cl 0.681 0.245 0.994
Cl 0.641 0.151 0.335
Cl 0.023 0.070 0.341
Cl 0.313 0.574 0.866
Cl 0.113 0.905 0.171
Cl 0.940 0.632 0.143
Cl 0.943 0.252 0.131
Cl 0.395 0.102 0.228
Cl 0.415 0.720 0.174
Cl 0.026 0.751 0.508
Cl 0.224 0.434 0.170
Cl 0.625 0.538 0.334
Cl 0.056 0.594 0.332
Cl 0.986 0.406 0.669
Cl 0.368 0.490 0.661
Cl 0.736 0.907 0.173
Cl 0.489 0.235 0.551
Cl 0.237 0.053 0.485
Cl 0.264 0.482 0.468
Cl 0.738 0.533 0.525
Cl 0.739 0.944 0.534
Cl 0.342 0.077 0.807
Cl 0.496 0.772 0.452
Rb has 6 to 9 Cl at 3.18–3.98 Å (uncounted ones from 3.84); Sr has 6 Cl at 2.79–2.90 Å; Ca has 6 Cl at 2.67–2.76 Å; Cd has 6 Cl at 2.56–2.69 Å.
Volume 29.56 Å³/atom. Energy +5.1 meV/atom.
By those neighbours, the Rb polyhedra share corners, edges and faces with one another and form a three-dimensional network; the Sr polyhedra share corners with one another and form chains; the Ca polyhedra share corners with one another and form chains; the Cd polyhedra share corners with one another and form chains. All the bonds between cations and anions together form a three-dimensional network.

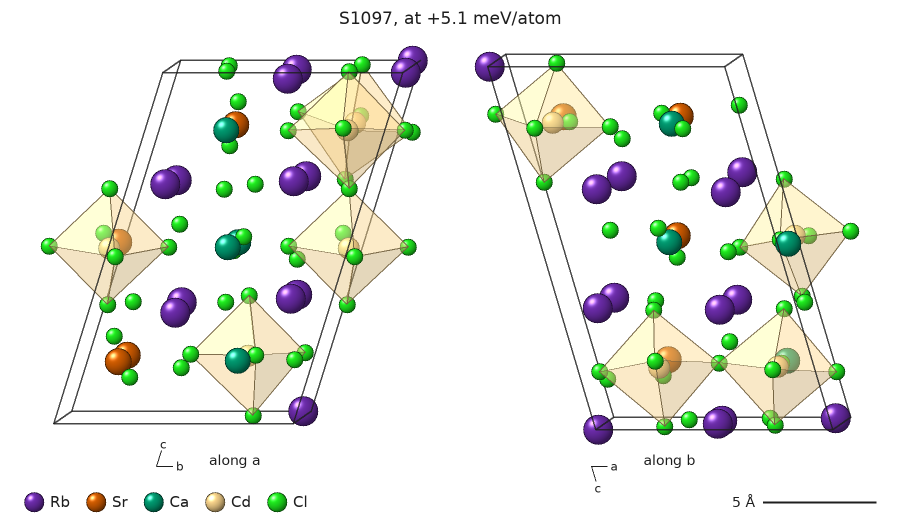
S1097, at +5.1 meV/atom, seen along a (left) and along b (right), with its conventional cell outlined. Polyhedra are drawn round Cd, and the bonds of Rb, Sr and Ca are left out.

S1105, with 60 atoms in the cell that was calculated:
P1; a 10.520, b 10.610, c 17.523, α 72.4, β 73.0, γ 89.8
Rb 0.004 0.051 0.001
Rb 0.506 0.008 0.011
Rb 0.169 0.195 0.654
Rb 0.921 0.489 0.000
Rb 0.360 0.347 0.328
Rb 0.880 0.340 0.315
Rb 0.492 0.480 0.007
Rb 0.281 0.832 0.350
Rb 0.646 0.664 0.672
Rb 0.122 0.646 0.683
Rb 0.831 0.833 0.347
Rb 0.712 0.196 0.645
Sr 0.829 0.840 0.827
Sr 0.500 0.999 0.498
Sr 0.671 0.667 0.173
Sr 0.331 0.831 0.834
Ca 0.173 0.668 0.168
Ca 0.172 0.163 0.169
Ca 0.333 0.334 0.832
Ca 0.498 0.501 0.501
Cd 0.827 0.327 0.832
Cd 0.004 0.006 0.499
Cd 0.671 0.166 0.170
Cd 0.997 0.505 0.499
Cl 0.940 0.405 0.665
Cl 0.284 0.232 0.001
Cl 0.380 0.464 0.666
Cl 0.723 0.243 0.001
Cl 0.984 0.263 0.487
Cl 0.785 0.569 0.827
Cl 0.607 0.906 0.773
Cl 0.594 0.279 0.818
Cl 0.065 0.369 0.852
Cl 0.063 0.752 0.861
Cl 0.627 0.411 0.155
Cl 0.887 0.092 0.838
Cl 0.321 0.761 0.006
Cl 0.627 0.515 0.342
Cl 0.688 0.748 0.000
Cl 0.038 0.599 0.338
Cl 0.394 0.568 0.846
Cl 0.118 0.917 0.168
Cl 0.932 0.223 0.144
Cl 0.944 0.623 0.139
Cl 0.395 0.687 0.212
Cl 0.418 0.106 0.188
Cl 0.015 0.745 0.512
Cl 0.214 0.408 0.181
Cl 0.640 0.127 0.326
Cl 0.985 0.943 0.655
Cl 0.042 0.066 0.337
Cl 0.364 0.850 0.664
Cl 0.729 0.930 0.169
Cl 0.489 0.234 0.544
Cl 0.251 0.490 0.480
Cl 0.259 0.049 0.458
Cl 0.752 0.964 0.528
Cl 0.741 0.518 0.526
Cl 0.268 0.095 0.825
Cl 0.508 0.767 0.449
Rb has 6 to 9 Cl at 3.13–3.85 Å (uncounted ones from 3.92); Sr has 6 Cl at 2.78–2.91 Å; Ca has 6 Cl at 2.66–2.78 Å; Cd has 6 Cl at 2.55–2.71 Å.
Volume 29.59 Å³/atom. Energy +5.6 meV/atom.
By those neighbours, the Rb polyhedra share corners, edges and faces with one another and form a three-dimensional network; the Sr polyhedra share corners with one another and form chains; the Ca polyhedra share corners with one another and form chains; the Cd polyhedra share corners with one another and form chains. All the bonds between cations and anions together form a three-dimensional network.

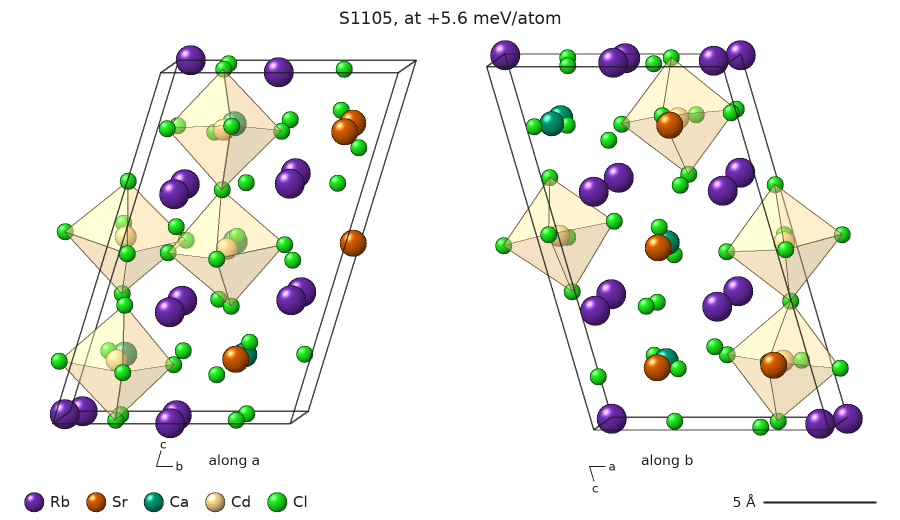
S1105, at +5.6 meV/atom, seen along a (left) and along b (right), with its conventional cell outlined. Polyhedra are drawn round Cd, and the bonds of Rb, Sr and Ca are left out.

S1112, with 60 atoms in the cell that was calculated:
P1; a 10.546, b 10.613, c 17.520, α 72.4, β 72.6, γ 89.8
Rb 0.205 0.236 0.499
Rb 0.628 0.109 0.818
Rb 0.753 0.244 0.507
Rb 0.799 0.773 0.471
Rb 0.610 0.590 0.812
Rb 0.926 0.384 0.165
Rb 0.086 0.584 0.818
Rb 0.072 0.114 0.812
Rb 0.911 0.956 0.141
Rb 0.284 0.753 0.481
Rb 0.414 0.931 0.141
Rb 0.433 0.401 0.138
Sr 0.756 0.754 0.986
Sr 0.416 0.922 0.659
Sr 0.594 0.591 0.323
Sr 0.101 0.593 0.317
Ca 0.253 0.752 0.985
Ca 0.593 0.090 0.322
Ca 0.422 0.423 0.654
Ca 0.260 0.251 0.983
Cd 0.919 0.429 0.652
Cd 0.095 0.095 0.321
Cd 0.759 0.261 0.984
Cd 0.924 0.922 0.652
Cl 0.250 0.865 0.827
Cl 0.898 0.841 0.811
Cl 0.969 0.018 0.488
Cl 0.543 0.955 0.486
Cl 0.665 0.392 0.677
Cl 0.670 0.938 0.682
Cl 0.036 0.327 0.328
Cl 0.655 0.327 0.335
Cl 0.863 0.678 0.287
Cl 0.521 0.810 0.938
Cl 0.934 0.173 0.659
Cl 0.420 0.203 0.608
Cl 0.674 0.194 0.149
Cl 0.189 0.190 0.155
Cl 0.327 0.275 0.818
Cl 0.859 0.347 0.817
Cl 0.985 0.690 0.037
Cl 0.002 0.289 0.990
Cl 0.404 0.642 0.701
Cl 0.893 0.676 0.650
Cl 0.177 0.916 0.616
Cl 0.860 0.053 0.303
Cl 0.303 0.512 0.960
Cl 0.720 0.500 0.974
Cl 0.956 0.496 0.494
Cl 0.551 0.570 0.495
Cl 0.595 0.655 0.154
Cl 0.250 0.648 0.147
Cl 0.334 0.146 0.330
Cl 0.317 0.527 0.379
Cl 0.792 0.021 0.981
Cl 0.213 0.987 0.016
Cl 0.516 0.220 0.982
Cl 0.169 0.454 0.641
Cl 0.542 0.863 0.296
Cl 0.146 0.856 0.326
Rb has 6 to 9 Cl at 3.16–3.95 Å (uncounted ones from 3.80); Sr has 6 Cl at 2.80–2.89 Å; Ca has 6 Cl at 2.67–2.77 Å; Cd has 6 Cl at 2.54–2.72 Å.
Volume 29.60 Å³/atom. Energy +5.9 meV/atom.
By those neighbours, the Rb polyhedra share corners, edges and faces with one another and form a three-dimensional network; the Sr polyhedra share corners with one another and form isolated groups and chains; the Ca polyhedra share corners with one another and form isolated groups and chains; the Cd polyhedra share corners with one another and form chains. All the bonds between cations and anions together form a three-dimensional network.

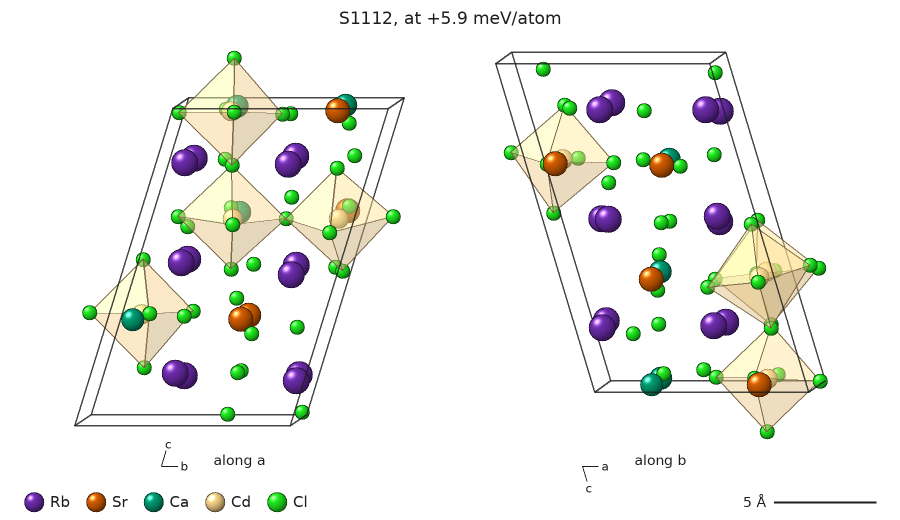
S1112, at +5.9 meV/atom, seen along a (left) and along b (right), with its conventional cell outlined. Polyhedra are drawn round Cd, and the bonds of Rb, Sr and Ca are left out.

S1114, with 60 atoms in the cell that was calculated:
P1; a 10.504, b 10.576, c 17.589, α 72.6, β 73.0, γ 90.0
Rb 0.084 0.503 0.998
Rb 0.996 0.955 0.998
Rb 0.172 0.179 0.649
Rb 0.492 0.001 0.999
Rb 0.286 0.816 0.360
Rb 0.341 0.331 0.342
Rb 0.512 0.507 0.992
Rb 0.868 0.341 0.328
Rb 0.714 0.181 0.644
Rb 0.646 0.665 0.661
Rb 0.825 0.819 0.355
Rb 0.131 0.660 0.676
Sr 0.335 0.844 0.825
Sr 0.665 0.662 0.169
Sr 0.668 0.164 0.170
Sr 0.170 0.160 0.171
Ca 0.498 0.497 0.502
Ca 0.332 0.337 0.828
Ca 0.832 0.841 0.828
Ca 0.831 0.334 0.830
Cd 0.169 0.669 0.171
Cd 0.500 0.001 0.500
Cd 0.998 0.997 0.503
Cd 0.000 0.500 0.499
Cl 0.284 0.750 0.004
Cl 0.296 0.255 0.995
Cl 0.374 0.460 0.664
Cl 0.377 0.878 0.654
Cl 0.260 0.026 0.474
Cl 0.062 0.767 0.857
Cl 0.389 0.579 0.838
Cl 0.895 0.086 0.831
Cl 0.784 0.596 0.814
Cl 0.258 0.096 0.828
Cl 0.601 0.920 0.804
Cl 0.392 0.716 0.194
Cl 0.620 0.122 0.346
Cl 0.620 0.532 0.341
Cl 0.708 0.769 0.994
Cl 0.700 0.243 0.995
Cl 0.594 0.297 0.800
Cl 0.406 0.066 0.196
Cl 0.748 0.909 0.177
Cl 0.216 0.423 0.180
Cl 0.106 0.907 0.162
Cl 0.579 0.416 0.164
Cl 0.928 0.256 0.152
Cl 0.737 0.971 0.530
Cl 0.954 0.404 0.660
Cl 0.962 0.938 0.660
Cl 0.036 0.058 0.345
Cl 0.046 0.597 0.339
Cl 0.942 0.620 0.147
Cl 0.744 0.501 0.524
Cl 0.998 0.256 0.487
Cl 0.508 0.768 0.471
Cl 0.490 0.227 0.535
Cl 0.000 0.741 0.515
Cl 0.255 0.497 0.477
Cl 0.070 0.389 0.850
Rb has 7 to 10 Cl at 3.16–3.89 Å; Sr has 6 Cl at 2.78–2.89 Å; Ca has 6 Cl at 2.65–2.75 Å; Cd has 6 Cl at 2.54–2.71 Å.
Volume 29.58 Å³/atom. Energy +6.0 meV/atom.
By those neighbours, the Rb polyhedra share corners, edges and faces with one another and form a three-dimensional network; the Sr polyhedra share corners with one another and form isolated groups and sheets; the Ca polyhedra share corners with one another and form sheets; the Cd polyhedra share corners with one another and form sheets. All the bonds between cations and anions together form a three-dimensional network.

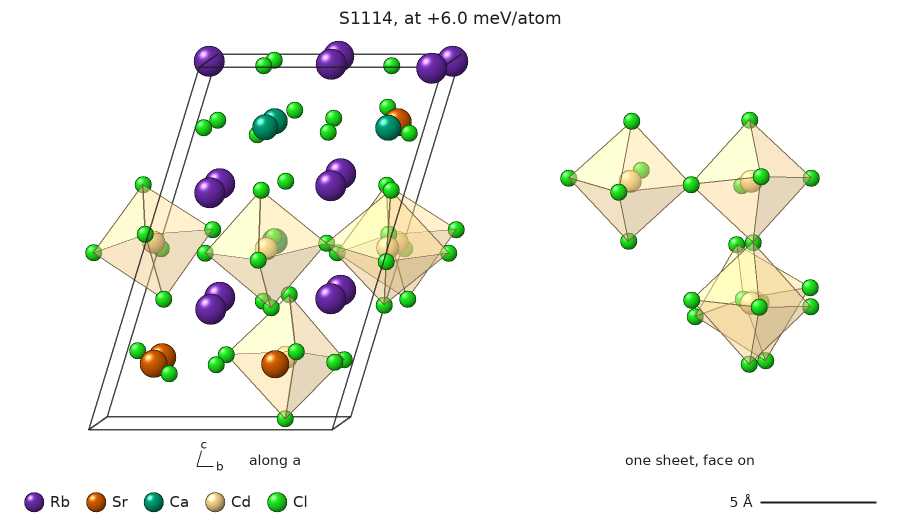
S1114, at +6.0 meV/atom, seen along a (left) and as one sheet, face on (right), with its conventional cell outlined. Polyhedra are drawn round Cd, and the bonds of Rb, Sr and Ca are left out.

The lowest state's formation energy from the elements is -2.233 eV per atom. It lies at +18.1 meV/atom against the lowest mixture of the competing phases that were tried. At 0 K in this potential, Rb3SrCaCdCl9 is unstable against decomposition into Rb4CdCl6, RbCdCl3, RbCaCl3 and RbSr2Cl5. In this potential, at 100, 200 and 300 K Rb3SrCaCdCl9 is unstable, and would split into Rb4CdCl6, RbCaCl3, RbCdCl3 and RbSr2Cl5; at 450 and 600 K it is within 5 meV/atom of Rb3Cd2Cl7, RbCaCl3 and RbSr2Cl5, which is taken as too close to call; at 750 and 900 K it would not split into Rb3Cd2Cl7, RbCaCl3 and RbSr2Cl5.
